# Raman spectrum: AlAg10B5Se6S8, polymorph F1

The nominal charges in AlAg10B5Se6S8 are Al +3, Ag +1, B +3, Se -2 and S -2.

Polymorph F1 of AlAg10B5Se6S8 has several orderings, and each that is calculated stands for those nearest to it. At 300 K, ordering F1-1 (P1) stands for 94% of the polymorph. Orderings that stand for the other 6% weren't taken further.

## The Raman tensors

A vibration scatters light if it changes the polarisability. The modes are from r²SCAN+rVV10. Third-order perturbation theory in r²SCAN, in our DFT code, gives how a shift of each atom changes the cell's polarisability. It also gives an estimate of its own error.

It returned these slopes of the polarisability in Å², for a shift of each atom along each axis, and 0.848 Å² as its estimate of any one's error. They were then made to sum to zero over the atoms, and averaged over the symmetry.

| Atom | Shift | xx | yy | zz | yz | xz | xy |
| --- | --- | --- | --- | --- | --- | --- | --- |
| B1 | x | -5.6912 | -5.5515 | -16.1241 | -4.0786 | 4.9011 | 4.2109 |
| B1 | y | 13.4465 | 5.8618 | 10.5241 | -3.5630 | -3.9694 | 1.6042 |
| B1 | z | 20.0166 | 7.9953 | 9.2825 | -0.5173 | -8.4569 | -1.6445 |
| B2 | x | 9.1263 | -3.4210 | -4.0391 | 1.0340 | 1.0181 | -5.1325 |
| B2 | y | 6.5413 | 3.2763 | -6.5784 | 0.7376 | -0.6145 | 2.3162 |
| B2 | z | -0.4461 | -1.5294 | 5.7573 | -3.8991 | -2.2625 | -0.8608 |
| B3 | x | -10.0160 | -3.2839 | 3.3394 | -2.5590 | -5.8564 | 3.9802 |
| B3 | y | 1.6892 | 8.7123 | 2.8962 | -4.1142 | -2.9118 | -1.0029 |
| B3 | z | -1.0029 | -6.9379 | -11.6516 | -0.8558 | 0.3145 | -3.7207 |
| B4 | x | 10.4322 | 15.1875 | 5.3536 | -3.9735 | 1.2548 | 2.6849 |
| B4 | y | 9.0902 | 0.6364 | 13.7900 | 1.3782 | 4.3199 | 4.2375 |
| B4 | z | 1.2658 | 3.1694 | 9.8455 | 3.1625 | -2.8060 | 3.2829 |
| B5 | x | 9.1297 | 10.1207 | 12.1975 | -1.5539 | -5.4163 | 3.5496 |
| B5 | y | -4.1853 | -4.5733 | 0.6704 | 4.6771 | 1.3022 | 2.1633 |
| B5 | z | -8.8929 | -2.1294 | -16.2117 | 2.2271 | 2.3272 | 0.4729 |
| Al1 | x | -1.5274 | -5.5874 | -15.2544 | -2.8877 | -1.9166 | -1.3641 |
| Al1 | y | 14.0829 | 11.1981 | 14.6175 | 2.1805 | -0.7117 | -0.0902 |
| Al1 | z | -3.6766 | 0.1425 | 3.9867 | -1.1316 | -3.9948 | 1.6603 |
| S1 | x | 12.5567 | 3.0338 | 1.6744 | -3.6150 | -3.9131 | 4.1606 |
| S1 | y | 6.1037 | -0.2301 | 2.9177 | -0.8571 | -0.0791 | -1.7946 |
| S1 | z | -3.8583 | -1.1850 | 4.9889 | 2.0554 | -0.7381 | -2.8969 |
| S2 | x | 7.6434 | 0.4981 | 4.6991 | 2.1615 | 0.7844 | -2.7533 |
| S2 | y | -2.8674 | -16.4112 | -5.0200 | -1.1572 | -0.1016 | 3.8201 |
| S2 | z | -4.0527 | -1.7443 | -1.5858 | 0.7354 | 3.0938 | 1.6731 |
| S3 | x | 1.2007 | 5.6953 | -3.0611 | -0.4701 | 2.2317 | -1.5441 |
| S3 | y | -1.3760 | 5.9873 | 3.0088 | 2.5627 | -0.9187 | 2.8620 |
| S3 | z | 6.2804 | 9.1981 | 8.1141 | 3.4582 | -2.4049 | 0.1677 |
| S4 | x | -0.5307 | 1.2203 | -2.3624 | -4.2837 | -4.0057 | -2.2108 |
| S4 | y | -7.4097 | -12.2339 | -10.3626 | -12.5620 | -2.7531 | -2.6679 |
| S4 | z | -14.8879 | -26.6079 | -43.0501 | -0.4479 | -1.9514 | -5.0007 |
| S5 | x | -14.8596 | 0.1672 | 5.9217 | -2.6225 | -2.1658 | -4.6933 |
| S5 | y | -8.3453 | -6.7311 | -1.0938 | -1.0964 | -2.6395 | 1.3214 |
| S5 | z | -7.7263 | -4.3005 | 0.5860 | -0.5717 | 4.1405 | -0.5699 |
| S6 | x | 7.3220 | 15.5098 | -1.6051 | 3.0364 | 9.1287 | -5.1994 |
| S6 | y | -8.7991 | -10.8560 | -5.1443 | 3.0761 | 1.4723 | 10.2260 |
| S6 | z | 11.1777 | 6.4668 | 16.7104 | -4.5723 | 2.7269 | 1.6477 |
| S7 | x | -0.4744 | 0.4838 | -0.5167 | -1.7102 | 2.5783 | 7.4961 |
| S7 | y | 7.5970 | 6.4350 | 9.5788 | 3.7190 | -2.6590 | -6.4742 |
| S7 | z | -0.4334 | 1.1190 | 0.5836 | 7.3515 | 0.2430 | -1.9166 |
| S8 | x | 2.9197 | -3.1742 | 7.1402 | 3.0580 | 0.6150 | 5.2096 |
| S8 | y | 0.6940 | -3.3639 | -5.9048 | 2.3127 | 3.7160 | -9.4454 |
| S8 | z | 0.3385 | -1.4365 | 6.1754 | -0.0841 | 1.6439 | 3.6230 |
| Se1 | x | -1.1131 | 4.2455 | 8.0765 | 3.3177 | 4.7687 | 2.5076 |
| Se1 | y | -3.9660 | -8.5871 | -10.1356 | 1.3356 | 0.7154 | -2.2342 |
| Se1 | z | -7.0467 | -7.9379 | -12.7346 | 2.0264 | 3.0054 | -1.7958 |
| Se2 | x | -12.5579 | -2.0970 | 15.6861 | 0.8065 | -12.9149 | 1.0758 |
| Se2 | y | -3.5077 | 14.1400 | -13.4800 | 0.5616 | -4.6306 | -6.7147 |
| Se2 | z | -21.5232 | -1.8070 | -22.3560 | -2.3395 | 7.1834 | 0.5927 |
| Se3 | x | 8.3165 | 5.1266 | -0.5793 | 7.0946 | 9.8033 | 3.9322 |
| Se3 | y | 1.1371 | 17.1627 | 6.1718 | 1.8066 | 3.4005 | 1.3656 |
| Se3 | z | 21.2759 | 8.7993 | 27.2883 | 7.6043 | -2.9449 | 5.6053 |
| Se4 | x | -14.9089 | -23.8857 | -12.1798 | 3.7411 | -4.4409 | -1.5011 |
| Se4 | y | -6.3212 | -23.4391 | -1.0119 | -0.5239 | 5.0105 | -10.3930 |
| Se4 | z | 7.8358 | 16.7672 | -7.0031 | -5.0798 | -1.4022 | 2.2344 |
| Se5 | x | -32.9228 | -11.7349 | -6.9568 | 2.6840 | -9.1586 | 4.3067 |
| Se5 | y | -1.2645 | -0.0956 | -0.9836 | -6.5153 | 1.3288 | -6.1509 |
| Se5 | z | -5.6779 | -0.0636 | -3.8393 | 0.8443 | -0.3473 | -3.5090 |
| Se6 | x | 4.2470 | -10.2315 | -11.6126 | 0.0464 | 0.8359 | 0.6569 |
| Se6 | y | -0.4673 | -0.0254 | -2.7517 | -1.0164 | -0.8507 | 1.0873 |
| Se6 | z | 2.0597 | 0.5584 | 15.1359 | -1.7101 | -0.3055 | -0.6469 |
| Ag1 | x | -8.7265 | -1.3378 | -0.8325 | -0.1868 | -0.7838 | -4.2019 |
| Ag1 | y | 0.9289 | -1.4403 | 2.2745 | 0.6549 | 2.3148 | 3.2402 |
| Ag1 | z | -2.8361 | 1.9959 | -2.8402 | -3.3070 | -5.3038 | 0.7270 |
| Ag2 | x | 0.2474 | -2.3815 | 4.8494 | -4.2401 | 0.3103 | -0.8933 |
| Ag2 | y | -4.2881 | -4.8927 | -2.8765 | -2.2900 | -4.9271 | -0.7422 |
| Ag2 | z | 0.1175 | -0.1340 | 1.1748 | -3.7637 | 4.7734 | -4.6384 |
| Ag3 | x | 3.0719 | 2.2696 | -5.2422 | 1.1237 | 0.0564 | -5.2205 |
| Ag3 | y | 2.1434 | 7.4716 | 4.6953 | -2.5685 | -0.3543 | 4.6005 |
| Ag3 | z | -0.9761 | -6.8814 | 6.5934 | 3.5187 | 2.8088 | -1.8688 |
| Ag4 | x | -1.9542 | 1.4463 | -1.4453 | -0.0403 | 4.2083 | 0.0312 |
| Ag4 | y | -0.1380 | -2.2665 | -5.3355 | -3.5529 | 1.1866 | 2.6374 |
| Ag4 | z | 6.8315 | -3.0834 | -2.6725 | -2.8494 | 0.1056 | 0.5657 |
| Ag5 | x | -0.8846 | 4.2434 | 0.3887 | 0.2814 | 0.4455 | -1.5467 |
| Ag5 | y | 0.0998 | 8.4061 | 1.4804 | 2.0762 | 0.1091 | -0.2767 |
| Ag5 | z | -1.6859 | 0.5261 | 3.1717 | -2.9592 | 1.5988 | 1.0256 |
| Ag6 | x | 8.4135 | -0.5134 | 0.2993 | 6.4079 | 2.4208 | 1.6211 |
| Ag6 | y | -0.0833 | -0.1527 | -4.6799 | 1.7686 | 7.5919 | -0.9813 |
| Ag6 | z | 3.3637 | 1.2555 | -2.0588 | -4.2240 | -1.6905 | 6.8667 |
| Ag7 | x | 7.9780 | 0.4464 | 3.0315 | -0.7571 | -4.1024 | 1.0349 |
| Ag7 | y | 1.0116 | 3.9600 | -2.4746 | 1.5942 | 1.4960 | 1.8732 |
| Ag7 | z | -2.6190 | -0.5909 | 2.1001 | -1.3041 | -2.0183 | 0.2251 |
| Ag8 | x | 13.4907 | 4.1258 | 10.0902 | -3.7387 | 1.1012 | -6.6826 |
| Ag8 | y | -7.2362 | 4.2855 | 6.9822 | 6.5734 | -3.4529 | 3.5206 |
| Ag8 | z | 2.1564 | 3.5175 | -3.3852 | 2.5413 | 0.8564 | -2.4399 |
| Ag9 | x | -2.4920 | 2.7857 | 0.2795 | 1.1167 | 4.0579 | -4.6473 |
| Ag9 | y | -3.5502 | 1.0108 | -0.6767 | 2.8831 | 0.2727 | 4.1016 |
| Ag9 | z | 3.8646 | -0.6788 | -0.1953 | 2.6578 | 0.7279 | 3.6911 |
| Ag10 | x | 2.5637 | -3.4060 | -1.2159 | 0.8071 | 4.1540 | 1.1329 |
| Ag10 | y | -0.7601 | -3.2451 | -1.0979 | -0.0812 | -2.6627 | -2.0090 |
| Ag10 | z | 0.7578 | 5.5368 | 8.0897 | 1.4336 | 1.0779 | -2.5523 |

Summing over the atoms with a mode's eigenvector, over the roots of the masses, gives its Raman tensor, in Å²/√amu. A degenerate mode has one for each partner.

| cm⁻¹ | Symmetry | xx | yy | zz | yz | xz | xy |
| --- | --- | --- | --- | --- | --- | --- | --- |
| 17.6 | A | -0.439 | 0.175 | 0.291 | 0.705 | 0.063 | 0.314 |
| 23.0 | A | -0.615 | 0.318 | 0.003 | 0.475 | -0.138 | 0.041 |
| 27.7 | A | -0.358 | -0.337 | -0.426 | -0.069 | -0.081 | 0.174 |
| 31.7 | A | 0.069 | -0.278 | -0.134 | -0.078 | 0.077 | 0.072 |
| 32.5 | A | 0.049 | -0.910 | -0.809 | 0.004 | 0.544 | -0.020 |
| 36.0 | A | -0.417 | 0.162 | -0.149 | 0.389 | 0.038 | 0.747 |
| 37.7 | A | -1.014 | -0.162 | -0.387 | 0.220 | -0.211 | 0.418 |
| 42.2 | A | 0.092 | 0.016 | 0.719 | 0.238 | -0.100 | 0.345 |
| 43.5 | A | 0.145 | 0.250 | 0.133 | 0.003 | 0.096 | -0.101 |
| 44.8 | A | 0.019 | 0.667 | 0.275 | 0.113 | -0.295 | -0.152 |
| 46.0 | A | -0.601 | 0.297 | -0.190 | -0.099 | 0.270 | -0.457 |
| 50.8 | A | -0.254 | 0.463 | -0.029 | 0.702 | -0.204 | 0.237 |
| 54.0 | A | 0.288 | 0.116 | 0.467 | 0.312 | 0.074 | 0.262 |
| 55.4 | A | 0.045 | -0.480 | -0.667 | -0.185 | -0.131 | 0.057 |
| 55.9 | A | -0.272 | 0.153 | -0.544 | 0.039 | 0.005 | -0.033 |
| 58.9 | A | -0.145 | -0.415 | -1.450 | -0.027 | 0.320 | 0.344 |
| 61.3 | A | 0.400 | 0.540 | 0.658 | 0.039 | 0.668 | 0.064 |
| 62.9 | A | 0.186 | 0.052 | 0.215 | 0.098 | 0.298 | -0.292 |
| 66.1 | A | -0.483 | -0.205 | -0.226 | -0.263 | 0.360 | 0.119 |
| 69.0 | A | 0.300 | 0.058 | -0.219 | 0.296 | 0.450 | -0.075 |
| 72.6 | A | -0.053 | -0.064 | 0.072 | 0.010 | 0.156 | -0.303 |
| 76.9 | A | -0.393 | -0.486 | -0.806 | 0.213 | 0.120 | 0.237 |
| 81.1 | A | -0.862 | 0.155 | 0.125 | 0.606 | 0.166 | 0.473 |
| 83.3 | A | -0.585 | 0.212 | 1.160 | 0.246 | -0.108 | 0.092 |
| 89.6 | A | -0.427 | 0.077 | -0.189 | 0.439 | -0.267 | 0.154 |
| 91.2 | A | 0.552 | 0.745 | -1.023 | -0.072 | 0.156 | -0.255 |
| 96.6 | A | -0.984 | 0.682 | -0.781 | 0.151 | -0.692 | 0.188 |
| 100.7 | A | 0.203 | 0.456 | 1.361 | 0.001 | -0.307 | 0.025 |
| 102.2 | A | -0.438 | 0.331 | -0.938 | -0.845 | 0.616 | -0.186 |
| 109.5 | A | 0.200 | 0.883 | 1.092 | -0.069 | 0.072 | 0.032 |
| 111.6 | A | -0.691 | -0.911 | -1.320 | -0.242 | 0.317 | -0.661 |
| 115.3 | A | -0.223 | -0.104 | 0.298 | 0.004 | -0.415 | 0.825 |
| 127.0 | A | -2.756 | -1.793 | -0.867 | -0.162 | 0.338 | -0.509 |
| 127.3 | A | 0.917 | 1.384 | -0.099 | -0.350 | 0.139 | 0.302 |
| 129.6 | A | 0.003 | -0.309 | 0.624 | 0.261 | 0.435 | 0.830 |
| 135.9 | A | -0.161 | -1.378 | -2.489 | -1.412 | -0.977 | -0.240 |
| 136.4 | A | -1.548 | 0.320 | -1.712 | -0.600 | -0.908 | 0.439 |
| 142.2 | A | -0.119 | 0.584 | 0.479 | 0.088 | -0.013 | -0.459 |
| 146.4 | A | -1.695 | -0.198 | -1.598 | 0.188 | -0.805 | 0.288 |
| 151.7 | A | 0.003 | -0.392 | -0.364 | 0.529 | 0.692 | -0.177 |
| 154.7 | A | 0.419 | 1.371 | -0.104 | 0.993 | -0.005 | 0.447 |
| 160.5 | A | -0.331 | 0.689 | -0.942 | 0.853 | 0.729 | -0.559 |
| 163.7 | A | 0.552 | -1.105 | -1.383 | -0.313 | 0.937 | -0.197 |
| 165.6 | A | 1.741 | 1.440 | 0.894 | 0.928 | 0.054 | 0.569 |
| 171.3 | A | 1.114 | 0.775 | 0.638 | 0.297 | 0.150 | 0.648 |
| 177.5 | A | 0.691 | -0.007 | -1.026 | -0.300 | -0.347 | 0.053 |
| 180.2 | A | 1.318 | 0.857 | 0.752 | -0.272 | -0.616 | 0.297 |
| 182.1 | A | -0.158 | 1.996 | 0.707 | 0.220 | 0.631 | -0.108 |
| 189.7 | A | 0.007 | -1.096 | 0.147 | -0.061 | -0.399 | -0.347 |
| 194.9 | A | 1.273 | 0.985 | 0.004 | 0.392 | 0.807 | -0.964 |
| 199.2 | A | 0.092 | -1.055 | 1.144 | -0.020 | -0.270 | -0.364 |
| 200.0 | A | -0.172 | -1.187 | -1.615 | -0.596 | 1.035 | 0.457 |
| 212.7 | A | -0.314 | 2.266 | -0.850 | 0.191 | 0.295 | -0.453 |
| 216.0 | A | 0.398 | 0.150 | 0.113 | -0.458 | -0.800 | 0.695 |
| 221.7 | A | 2.092 | 0.932 | 0.114 | 0.093 | 1.034 | 0.902 |
| 234.4 | A | 0.158 | -1.039 | 1.820 | -0.794 | -0.706 | 0.944 |
| 236.6 | A | -1.587 | -2.890 | -1.735 | -0.203 | -0.592 | -0.036 |
| 245.6 | A | 0.661 | -0.313 | -0.932 | -0.583 | 0.901 | 0.823 |
| 255.1 | A | 0.386 | -1.875 | -0.798 | 0.938 | 0.740 | -0.149 |
| 265.5 | A | -1.717 | -1.261 | -1.115 | -0.093 | -0.489 | 0.256 |
| 276.4 | A | -4.161 | -1.310 | -3.759 | -0.425 | -0.047 | -1.496 |
| 285.0 | A | 1.696 | 1.393 | 1.982 | 0.270 | -0.066 | 0.320 |
| 316.7 | A | -0.218 | -0.649 | -1.748 | 0.918 | -0.049 | -0.194 |
| 326.8 | A | -0.183 | -0.741 | -1.856 | 0.187 | 0.507 | -1.093 |
| 333.2 | A | -1.401 | -0.132 | 0.312 | 0.950 | -0.225 | -0.070 |
| 338.5 | A | -0.187 | -1.422 | -3.767 | 0.008 | -0.556 | -0.586 |
| 349.8 | A | 1.186 | 0.715 | -3.498 | -0.096 | 0.531 | -2.460 |
| 358.1 | A | 0.302 | -3.012 | -3.042 | 1.088 | 0.608 | -0.707 |
| 374.2 | A | -2.637 | -1.415 | -1.396 | -0.867 | 0.168 | 2.093 |
| 378.4 | A | -1.359 | -0.352 | 0.412 | -0.089 | -1.297 | 0.784 |
| 401.8 | A | -1.662 | 1.584 | 1.556 | -0.619 | -0.129 | -0.147 |
| 404.8 | A | 2.177 | 1.913 | 3.194 | -0.544 | 1.016 | 0.341 |
| 407.4 | A | -4.541 | -3.736 | -3.041 | -0.936 | -1.337 | -0.944 |
| 454.6 | A | 1.620 | 1.247 | 0.706 | -0.257 | 0.647 | -0.261 |
| 481.5 | A | 3.611 | 2.923 | 2.170 | 0.225 | 0.179 | -0.949 |
| 590.8 | A | 3.583 | 3.046 | 6.106 | -0.175 | -1.666 | 1.073 |
| 619.6 | A | 0.509 | 1.014 | 0.638 | 0.575 | -0.353 | 0.108 |
| 633.1 | A | 0.561 | 0.088 | 0.192 | 1.047 | -1.015 | 0.442 |
| 637.1 | A | 5.895 | 2.493 | 6.504 | 0.291 | -2.708 | -1.448 |
| 686.6 | A | 1.794 | -0.413 | 3.166 | -0.510 | -0.537 | 0.003 |
| 721.5 | A | 4.501 | 2.750 | -0.935 | -1.999 | -1.312 | 0.230 |
| 724.9 | A | 1.030 | 2.824 | -1.157 | -1.761 | -0.347 | -0.075 |
| 804.0 | A | 0.864 | 2.590 | 2.166 | -0.918 | -1.384 | -0.542 |
| 860.5 | A | -1.018 | -0.707 | 3.018 | -0.602 | -0.428 | -0.810 |
| 866.8 | A | -1.136 | -2.358 | -1.807 | -0.534 | 0.748 | -1.261 |
| 932.6 | A | 2.821 | 0.540 | 0.890 | -0.847 | -0.444 | 0.037 |
| 944.2 | A | 0.673 | 3.675 | 4.942 | 0.133 | 0.295 | 0.758 |

## The lines of a powder

A powder sees only a tensor's mean a and its anisotropy γ, summed in squares over any partners. The activity, here for each primitive cell, is 45a² + 7γ², and the depolarisation ratio is 3γ²/(45a² + 4γ²), which is 0.75 unless the mode keeps the whole symmetry. For the strongest line, at 18 cm⁻¹ (A), a² = 0.0001 and γ² = 2.2579 Å⁴/amu, so 45a² + 7γ² = 15.81. A line's area is the activity times (ν₀ − ν)⁴ (n + 1)/ν, where ν₀ is the laser's 18,797 cm⁻¹ and n is the mode's occupation, here 11.384 at 300 K. These modes include polar ones. Light that is sent straight back makes a wave along its own path, whose field mixes those modes and moves some of their scattering to other frequencies. So the waves were found for 300 directions, and each one's scattering was shared among the modes that it is made of, with a weight of 1/(1 + (Δ/15 cm⁻¹)⁴) for its distance Δ from each. That usually lowers a polar line's activity, and mixing can raise it. The depolarisation ratios are those of the plain tensors. For this line the activity that is seen becomes 16.36. As the share of the light that is sent straight back, this line's is 1418 × 10⁻⁹ per cm and steradian.

| cm⁻¹ | Symmetry | a² | γ² | Activity (Å⁴/amu) | Activity seen | Depolarisation | Area (strongest = 100) | Kinetic energy and motion |
| --- | --- | --- | --- | --- | --- | --- | --- | --- |
| 17.6 | A | 0.0001 | 2.26 | 15.8 | 16.4 | 0.75 | 100.0 | Ag 90% |
| 23.0 | A | 0.0096 | 1.41 | 10.3 | 10.3 | 0.70 | 36.8 | Ag 84% |
| 27.7 | A | 0.140 | 0.131 | 7.20 | 6.20 | 0.06 | 15.6 | Ag 81% |
| 31.7 | A | 0.0131 | 0.142 | 1.58 | 1.67 | 0.37 | 3.2 | Ag 90% |
| 32.5 | A | 0.310 | 1.72 | 26.0 | 24.5 | 0.25 | 45.2 | Ag 89% |
| 36.0 | A | 0.0181 | 2.39 | 17.5 | 18.3 | 0.69 | 27.7 | Ag 77%, Se 20% |
| 37.7 | A | 0.271 | 1.39 | 21.9 | 20.6 | 0.23 | 28.5 | Ag 90% |
| 42.2 | A | 0.0761 | 1.00 | 10.5 | 9.60 | 0.40 | 10.7 | Ag 81% |
| 43.5 | A | 0.0310 | 0.0707 | 1.89 | 2.50 | 0.13 | 2.6 | Ag 89% |
| 44.8 | A | 0.103 | 0.688 | 9.43 | 11.6 | 0.28 | 11.5 | Ag 81% |
| 46.0 | A | 0.0271 | 1.48 | 11.6 | 13.1 | 0.62 | 12.4 | Ag 79%, Se 15% |
| 50.8 | A | 0.0036 | 2.18 | 15.4 | 13.8 | 0.74 | 10.8 | Ag 82% |
| 54.0 | A | 0.0841 | 0.607 | 8.03 | 10.0 | 0.29 | 7.0 | Ag 87% |
| 55.4 | A | 0.135 | 0.573 | 10.1 | 8.63 | 0.21 | 5.7 | Ag 74%, Se 15% |
| 55.9 | A | 0.0490 | 0.378 | 4.85 | 3.88 | 0.31 | 2.5 | Ag 82% |
| 58.9 | A | 0.449 | 2.09 | 34.8 | 34.2 | 0.22 | 20.3 | Ag 76% |
| 61.3 | A | 0.284 | 1.41 | 22.6 | 22.3 | 0.23 | 12.3 | Ag 80% |
| 62.9 | A | 0.0229 | 0.574 | 5.05 | 5.28 | 0.52 | 2.8 | Ag 74%, Se 20% |
| 66.1 | A | 0.0929 | 0.711 | 9.16 | 8.68 | 0.30 | 4.1 | Ag 84% |
| 69.0 | A | 0.0021 | 1.09 | 7.72 | 8.06 | 0.73 | 3.6 | Ag 76%, Se 19% |
| 72.6 | A | 0.0002 | 0.366 | 2.57 | 2.33 | 0.74 | 0.9 | Ag 86% |
| 76.9 | A | 0.315 | 0.487 | 17.6 | 17.9 | 0.09 | 6.5 | Ag 72%, Se 23% |
| 81.1 | A | 0.0377 | 2.86 | 21.7 | 22.1 | 0.65 | 7.2 | Ag 67%, Se 23% |
| 83.3 | A | 0.0689 | 2.53 | 20.8 | 20.8 | 0.57 | 6.5 | Ag 56%, Se 26% |
| 89.6 | A | 0.0324 | 1.05 | 8.84 | 11.1 | 0.56 | 3.0 | Se 48%, Ag 35% |
| 91.2 | A | 0.0083 | 3.10 | 22.1 | 19.0 | 0.73 | 5.0 | Ag 68%, Se 22% |
| 96.6 | A | 0.130 | 4.09 | 34.5 | 33.9 | 0.55 | 8.1 | Ag 82% |
| 100.7 | A | 0.453 | 1.40 | 30.2 | 29.4 | 0.16 | 6.5 | S 40%, Ag 36%, Se 18% |
| 102.2 | A | 0.121 | 4.61 | 37.7 | 41.3 | 0.58 | 8.9 | Ag 40%, Se 33%, S 24% |
| 109.5 | A | 0.525 | 0.685 | 28.4 | 31.7 | 0.08 | 6.0 | S 45%, Ag 33% |
| 111.6 | A | 0.949 | 2.09 | 57.4 | 52.1 | 0.12 | 9.6 | Se 47%, Ag 30%, S 16% |
| 115.3 | A | 0.0001 | 2.78 | 19.5 | 18.7 | 0.75 | 3.2 | Ag 57%, Se 28% |
| 127.0 | A | 3.26 | 3.88 | 174 | 170 | 0.07 | 24.9 | Se 62%, Ag 16% |
| 127.3 | A | 0.539 | 2.42 | 41.2 | 43.6 | 0.21 | 6.4 | Se 53%, Ag 27%, S 17% |
| 129.6 | A | 0.0113 | 3.52 | 25.1 | 31.6 | 0.72 | 4.5 | Se 46%, Ag 28%, S 20% |
| 135.9 | A | 1.80 | 13.1 | 173 | 180 | 0.29 | 23.3 | Se 35%, S 34%, Ag 28% |
| 136.4 | A | 0.960 | 7.95 | 98.9 | 85.5 | 0.32 | 11.0 | Se 51%, Ag 27%, S 15% |
| 142.2 | A | 0.0991 | 1.09 | 12.1 | 14.1 | 0.37 | 1.7 | S 39%, Se 36%, Ag 18% |
| 146.4 | A | 1.35 | 4.40 | 91.7 | 92.0 | 0.17 | 10.5 | Se 46%, Ag 38% |
| 151.7 | A | 0.0630 | 2.52 | 20.4 | 26.5 | 0.59 | 2.8 | S 34%, Se 30%, Ag 29% |
| 154.7 | A | 0.316 | 5.23 | 50.9 | 46.6 | 0.45 | 4.8 | Se 39%, S 37%, Ag 21% |
| 160.5 | A | 0.0378 | 6.75 | 49.0 | 47.7 | 0.71 | 4.7 | Se 62%, Ag 22% |
| 163.7 | A | 0.416 | 6.33 | 63.0 | 74.5 | 0.43 | 7.0 | Se 48%, S 27%, Ag 21% |
| 165.6 | A | 1.85 | 4.12 | 112 | 97.3 | 0.12 | 9.0 | Se 53%, Ag 23%, S 21% |
| 171.3 | A | 0.709 | 1.77 | 44.3 | 44.7 | 0.14 | 3.9 | Se 38%, S 31%, Ag 24% |
| 177.5 | A | 0.0130 | 2.88 | 20.7 | 21.9 | 0.71 | 1.8 | Se 36%, S 33%, Ag 28% |
| 180.2 | A | 0.952 | 1.90 | 56.1 | 64.4 | 0.11 | 5.2 | Se 43%, Ag 32%, S 22% |
| 182.1 | A | 0.720 | 4.90 | 66.7 | 60.3 | 0.28 | 4.8 | Se 53%, Ag 32% |
| 189.7 | A | 0.0986 | 2.24 | 20.1 | 22.4 | 0.50 | 1.6 | Se 65%, Ag 25% |
| 194.9 | A | 0.569 | 6.53 | 71.3 | 73.1 | 0.38 | 5.2 | Se 47%, Ag 27%, S 23% |
| 199.2 | A | 0.0037 | 4.25 | 29.9 | 35.8 | 0.74 | 2.4 | S 70%, Se 19% |
| 200.0 | A | 0.982 | 6.56 | 90.1 | 84.2 | 0.28 | 5.7 | S 44%, Se 38% |
| 212.7 | A | 0.135 | 9.31 | 71.3 | 71.0 | 0.65 | 4.3 | S 54%, Se 30% |
| 216.0 | A | 0.0485 | 4.07 | 30.7 | 29.8 | 0.66 | 1.8 | S 53%, Se 30% |
| 221.7 | A | 1.09 | 8.64 | 110 | 105 | 0.31 | 6.0 | S 62%, Se 28% |
| 234.4 | A | 0.0980 | 12.2 | 90.1 | 89.0 | 0.69 | 4.7 | S 71%, Se 20% |
| 236.6 | A | 4.29 | 2.70 | 212 | 210 | 0.04 | 10.8 | S 53%, Se 29% |
| 245.6 | A | 0.0379 | 7.42 | 53.7 | 55.2 | 0.71 | 2.7 | S 79% |
| 255.1 | A | 0.581 | 8.19 | 83.5 | 82.4 | 0.42 | 3.8 | S 75%, Se 15% |
| 265.5 | A | 1.86 | 1.24 | 92.5 | 87.9 | 0.04 | 3.8 | S 71% |
| 276.4 | A | 9.47 | 14.4 | 527 | 523 | 0.09 | 21.1 | S 71% |
| 285.0 | A | 2.86 | 0.800 | 134 | 142 | 0.02 | 5.5 | S 74% |
| 316.7 | A | 0.759 | 4.52 | 65.8 | 65.6 | 0.26 | 2.2 | S 70% |
| 326.8 | A | 0.858 | 6.64 | 85.1 | 86.3 | 0.31 | 2.7 | S 48%, Al 34% |
| 333.2 | A | 0.166 | 5.24 | 44.2 | 68.4 | 0.55 | 2.1 | S 42%, Al 40% |
| 338.5 | A | 3.21 | 11.9 | 228 | 232 | 0.19 | 6.9 | Al 58%, S 25% |
| 349.8 | A | 0.283 | 39.0 | 286 | 256 | 0.69 | 7.3 | B 77%, S 20% |
| 358.1 | A | 3.68 | 17.2 | 286 | 276 | 0.22 | 7.6 | S 64%, B 26% |
| 374.2 | A | 3.30 | 17.0 | 267 | 274 | 0.24 | 7.1 | S 65%, B 27% |
| 378.4 | A | 0.187 | 9.28 | 73.4 | 66.1 | 0.61 | 1.7 | S 60%, B 17%, Al 16% |
| 401.8 | A | 0.243 | 11.7 | 92.9 | 109 | 0.61 | 2.5 | S 49%, B 48% |
| 404.8 | A | 5.90 | 5.70 | 305 | 446 | 0.06 | 10.2 | S 50%, Al 30%, B 17% |
| 407.4 | A | 14.2 | 12.4 | 727 | 570 | 0.05 | 13.0 | B 54%, S 40% |
| 454.6 | A | 1.42 | 2.29 | 79.9 | 79.7 | 0.09 | 1.6 | S 86% |
| 481.5 | A | 8.42 | 4.50 | 410 | 409 | 0.03 | 7.4 | S 95% |
| 590.8 | A | 18.0 | 19.9 | 950 | 985 | 0.07 | 13.6 | B 89% |
| 619.6 | A | 0.519 | 1.61 | 34.6 | 38.7 | 0.16 | 0.5 | B 84%, S 16%; stretches B–S |
| 633.1 | A | 0.0786 | 7.15 | 53.6 | 139 | 0.67 | 1.7 | B 85%; stretches B–S |
| 637.1 | A | 24.6 | 42.6 | 1407 | 1277 | 0.10 | 15.9 | B 85%; stretches B–S |
| 686.6 | A | 2.30 | 11.4 | 183 | 193 | 0.23 | 2.2 | B 84%, S 16%; stretches B–S |
| 721.5 | A | 4.43 | 40.4 | 482 | 425 | 0.34 | 4.5 | B 85%; stretches B–S |
| 724.9 | A | 0.808 | 21.6 | 188 | 234 | 0.53 | 2.5 | B 84%; stretches B–S |
| 804.0 | A | 3.51 | 11.6 | 239 | 240 | 0.17 | 2.2 | B 84%, S 15%; stretches B–S |
| 860.5 | A | 0.186 | 18.7 | 140 | 151 | 0.67 | 1.3 | B 84%, S 16%; stretches B–S |
| 866.8 | A | 3.12 | 8.43 | 199 | 180 | 0.15 | 1.5 | B 82%, S 17%; stretches B–S |
| 932.6 | A | 2.01 | 7.28 | 141 | 169 | 0.18 | 1.3 | B 85%; stretches B–S |
| 944.2 | A | 9.59 | 16.5 | 547 | 515 | 0.10 | 3.9 | B 85%; stretches B–S |

The Raman tensors are static ones, which hold for a laser well below the crystal's electronic transitions. On its k-mesh, r²SCAN+rVV10 gives a gap of 1.24 eV and a smallest direct gap of 1.36 eV. The r²SCAN run for the field gives a gap of 1.27 eV on its own mesh. The laser's 2.33 eV is above every gap calculated here, so the crystal is likely to absorb the light and scatter it resonantly.

These gaps are only a guide to where absorption starts, since semilocal functionals tend to make gaps too small, a k-mesh can miss the band edges, and excitons are left out. The modes' frequencies and symmetries don't depend on the laser, but the strengths are those of scattering far from resonance, and a spectrum measured with this laser may have different ones.

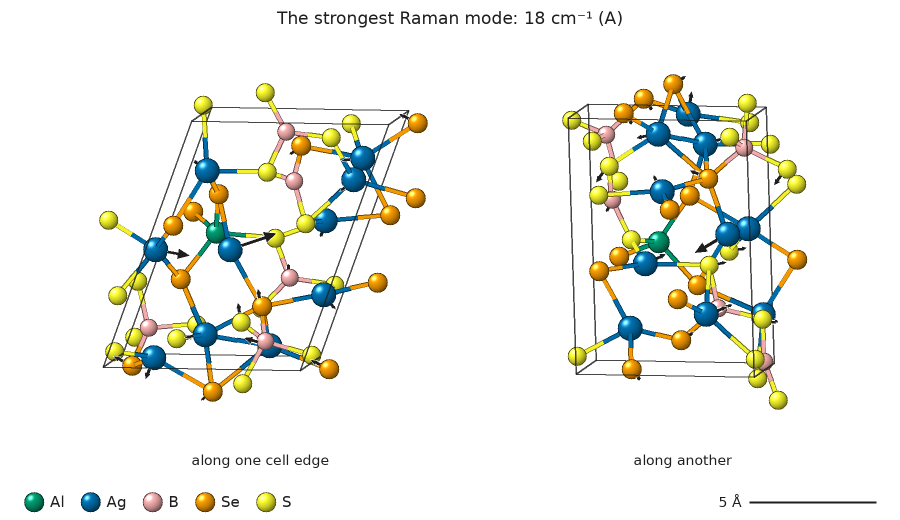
The strongest Raman mode of ordering F1-1 (P1), at 18 cm⁻¹ (A). Its kinetic energy and motion: Ag 90%. The arrows give the atoms' displacements, much enlarged and seen along two edges of the cell. Those under 15% of the largest are left out.

With each line a Lorentzian of 6 cm⁻¹, an assumed width, the spectrum's peaks are as follows, in % of the tallest.

| cm⁻¹ | Height |
| --- | --- |
| 18 | 100.0 |
| 33 | 72.9 |
| 36 | 71.7 |
| 51 | 29.3 |
| 59 | 36.5 |
| 82 | 16.0 |
| 91 | 12.7 |
| 102 | 18.5 |
| 111 | 17.3 |
| 127 | 34.7 |
| 136 | 35.7 |
| 146 | 15.2 |
| 154 | 10.6 |
| 164 | 17.0 |
| 181 | 10.7 |
| 196 | 8.4 |
| 200 | 9.7 |
| 213 | 6.4 |
| 222 | 7.3 |
| 236 | 13.4 |
| 245 | 4.6 |
| 255 | 4.8 |
| 266 | 5.5 |
| 276 | 19.6 |
| 284 | 7.3 |
| 317 | 2.7 |
| 327 | 3.7 |
| 338 | 7.5 |
| 350 | 8.0 |
| 358 | 8.0 |
| 374 | 7.4 |
| 406 | 18.0 |
| 454 | 1.6 |
| 482 | 6.6 |
| 591 | 12.0 |
| 620 | 1.1 |
| 637 | 14.6 |
| 687 | 2.0 |
| 722 | 5.0 |
| 804 | 2.0 |
| 861 | 1.4 |
| 866 | 1.6 |
| 933 | 1.4 |
| 944 | 3.5 |

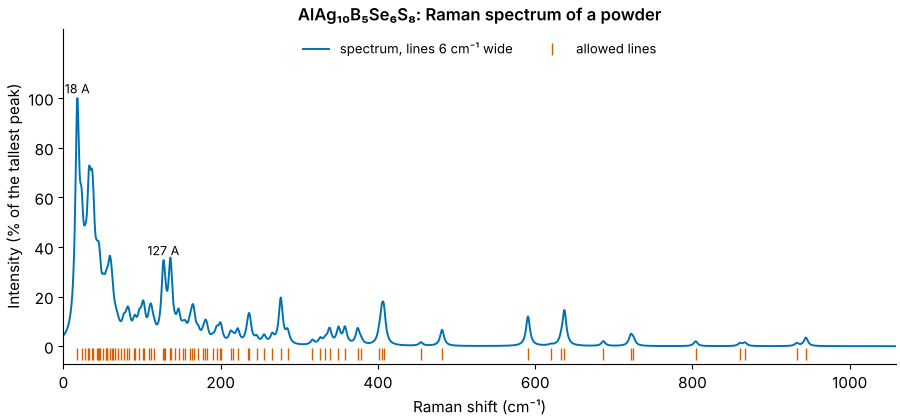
The Stokes Raman spectrum of a powder of ordering F1-1 (P1), for a laser at 532 nm and 300 K, with resonance left out, with an assumed width of 6 cm⁻¹. The ticks mark every real line that symmetry allows.

## Error bars

The program's estimate of 0.848 Å² is 2% of the largest slope, 43.1 Å². An area goes as a slope's square, so the strongest lines' areas are within about 4%, and weak lines' less well.

The error bars are numerical, and rounded up. They leave out the functional's own error, which is usually the larger, and all effects of temperature.

```
Our DFT code, r²SCAN, the Raman tensors by third-order perturbation theory: 30 atoms (P1 at rest), 3×3×3 k-points, 500 eV, 69 s on one NVIDIA H100 GPU
```

## Limits

The polarisability is the static one. Widths are assumed, and overtones and longitudinal lines are left out.
